# Infrared spectrum and reflectivity: Ce2Zn3Te4F6, polymorph S1

The nominal charges in Ce2Zn3Te4F6 are Ce +4, Zn +2, Te -2 and F -1.

## The lines

A vibration absorbs infrared light if it moves charge. Its dipole p is the sum over the atoms of the Born charge times the mass-weighted eigenvector over the root of the mass. The modes are from r²SCAN+rVV10 with a Hubbard U of 3.59 eV on Ce and the Born charges from HSE06, both in our DFT code. A line's strength, averaged over directions, is 974.88 |p|² in km/mol of cells, with p in e/√amu. For the strongest, at 212 cm⁻¹ (A), that is 974.88 × 1.20278 = 1172.6 km/mol, or 293.1 for each of the cell's 4 formula units.

The log of the vibrations tells of the spins and the U.

| cm⁻¹ | µm | Symmetry | Strength (km/mol per formula unit) | Share of all (%) | Share along x, y, z (%) | Kinetic energy and motion |
| --- | --- | --- | --- | --- | --- | --- |
| 34.8 | 287.7 | A | 0.804 | 0.0 | 100 0 0 | Te 70%, Zn 21% |
| 35.9 | 278.4 | A | 0.778 | 0.0 | 0 36 64 | Te 72%, Zn 20% |
| 36.7 | 272.2 | A | 0.216 | 0.0 | 99 0 0 | Ce 36%, Te 33%, Zn 21% |
| 38.0 | 263.2 | A | 0.164 | 0.0 | 92 2 7 | Te 62%, Zn 24% |
| 38.4 | 260.6 | A | 0.148 | 0.0 | 12 70 17 | Te 68%, Zn 25% |
| 41.8 | 239.0 | A | 0.0306 | 0.0 | 15 50 35 | Ce 41%, Te 35% |
| 42.6 | 234.9 | A | 1.05 | 0.0 | 100 0 0 | Te 63%, Zn 31% |
| 45.4 | 220.3 | A | 0.524 | 0.0 | 1 0 99 | Te 62%, Zn 30% |
| 45.7 | 218.8 | A | 0.0190 | 0.0 | 96 0 3 | Te 61%, Zn 32% |
| 47.8 | 209.2 | A | 0.112 | 0.0 | 84 15 1 | Te 61%, Zn 29% |
| 48.0 | 208.5 | A | 0.141 | 0.0 | 2 59 39 | Te 59%, Zn 35% |
| 50.9 | 196.6 | A | 2.70 | 0.1 | 0 86 14 | Te 39%, Ce 37%, Zn 19% |
| 51.8 | 193.2 | A | 2.06 | 0.1 | 0 62 38 | Te 67%, Zn 28% |
| 53.4 | 187.4 | A | 0.129 | 0.0 | 99 0 1 | Te 61%, Zn 32% |
| 55.5 | 180.2 | A | 0.280 | 0.0 | 7 24 69 | Te 50%, Zn 27%, Ce 20% |
| 55.9 | 178.9 | A | 0.247 | 0.0 | 0 74 26 | Te 50%, Zn 28%, Ce 19% |
| 57.1 | 175.0 | A | 0.0326 | 0.0 | 2 69 29 | Ce 46%, Te 33%, Zn 15% |
| 59.4 | 168.5 | A | 1.94 | 0.0 | 1 97 2 | Te 39%, Ce 36%, Zn 21% |
| 60.0 | 166.8 | A | 0.806 | 0.0 | 100 0 0 | Te 49%, Zn 32%, Ce 17% |
| 61.9 | 161.4 | A | 0.0451 | 0.0 | 92 7 1 | Ce 41%, Te 36%, Zn 18% |
| 65.1 | 153.6 | A | 0.165 | 0.0 | 40 52 8 | Te 47%, Zn 25%, Ce 23% |
| 65.4 | 153.0 | A | 0.138 | 0.0 | 26 6 67 | Te 38%, Ce 31%, Zn 24% |
| 65.8 | 152.0 | A | 0.802 | 0.0 | 99 0 0 | Ce 34%, Te 32%, Zn 28% |
| 66.7 | 149.9 | A | 0.0720 | 0.0 | 17 8 75 | Ce 37%, Te 36%, Zn 18% |
| 66.9 | 149.4 | A | 0.266 | 0.0 | 12 17 71 | Te 37%, Ce 34%, Zn 20% |
| 67.6 | 147.9 | A | 2.51 | 0.1 | 0 14 86 | Te 49%, Zn 28%, Ce 17% |
| 68.0 | 147.0 | A | 0.479 | 0.0 | 83 1 16 | Te 55%, Zn 34% |
| 70.6 | 141.7 | A | 0.191 | 0.0 | 4 93 3 | Te 38%, Ce 30%, Zn 26% |
| 71.6 | 139.6 | A | 0.117 | 0.0 | 10 57 33 | Te 48%, Zn 29%, Ce 19% |
| 72.9 | 137.1 | A | 1.58 | 0.0 | 83 17 0 | Te 49%, Zn 38% |
| 73.1 | 136.7 | A | 6.08 | 0.1 | 99 1 0 | Te 53%, Zn 39% |
| 75.3 | 132.8 | A | 0.415 | 0.0 | 79 2 20 | Te 53%, Zn 22%, Ce 19% |
| 76.0 | 131.6 | A | 1.57 | 0.0 | 1 9 90 | Te 55%, Zn 27%, Ce 16% |
| 82.4 | 121.3 | A | 1.06 | 0.0 | 0 5 95 | Te 60%, Zn 26% |
| 85.9 | 116.5 | A | 0.139 | 0.0 | 89 5 6 | Te 62%, Zn 25% |
| 88.3 | 113.3 | A | 2.21 | 0.1 | 99 1 1 | Te 66%, Zn 27% |
| 88.6 | 112.9 | A | 1.85 | 0.0 | 1 52 47 | Te 58%, Zn 32% |
| 92.2 | 108.5 | A | 0.131 | 0.0 | 90 0 10 | Ce 43%, Te 38% |
| 93.6 | 106.8 | A | 0.0089 | 0.0 | 50 44 6 | Te 41%, Ce 41% |
| 94.8 | 105.5 | A | 0.872 | 0.0 | 0 83 17 | Te 50%, Ce 25%, Zn 20% |
| 98.3 | 101.8 | A | 3.74 | 0.1 | 0 13 87 | Te 62%, Zn 26% |
| 99.4 | 100.7 | A | 0.962 | 0.0 | 86 2 12 | Te 44%, Zn 40% |
| 104.2 | 96.0 | A | 1.45 | 0.0 | 0 84 15 | Zn 46%, Te 40% |
| 104.9 | 95.3 | A | 0.208 | 0.0 | 93 0 7 | Te 40%, Zn 33%, Ce 21% |
| 107.4 | 93.1 | A | 2.33 | 0.1 | 9 89 3 | Te 42%, Ce 25%, Zn 21% |
| 108.2 | 92.4 | A | 7.31 | 0.2 | 2 92 6 | Te 31%, Ce 29%, Zn 22% |
| 110.0 | 90.9 | A | 10.1 | 0.2 | 21 61 18 | Zn 31%, Te 30%, Ce 24% |
| 112.4 | 88.9 | A | 19.4 | 0.5 | 96 2 2 | F 40%, Ce 35% |
| 113.6 | 88.1 | A | 0.277 | 0.0 | 3 7 90 | Ce 45%, F 32%, Te 16% |
| 114.8 | 87.1 | A | 1.60 | 0.0 | 0 0 99 | Te 50%, Ce 20%, Zn 18% |
| 118.7 | 84.3 | A | 0.257 | 0.0 | 46 0 54 | Te 76% |
| 119.4 | 83.7 | A | 8.28 | 0.2 | 99 0 1 | Te 45%, F 26%, Ce 18% |
| 120.9 | 82.7 | A | 8.23 | 0.2 | 100 0 0 | Te 34%, F 29%, Ce 24% |
| 121.5 | 82.3 | A | 0.460 | 0.0 | 86 9 4 | Te 51%, Ce 20%, F 19% |
| 124.3 | 80.5 | A | 5.21 | 0.1 | 73 15 11 | F 36%, Ce 34%, Te 24% |
| 126.2 | 79.2 | A | 0.760 | 0.0 | 0 7 93 | F 41%, Ce 38% |
| 126.3 | 79.2 | A | 4.61 | 0.1 | 3 0 96 | Te 75%, Zn 18% |
| 126.7 | 78.9 | A | 6.82 | 0.2 | 98 1 1 | Te 47%, Ce 29%, F 17% |
| 127.5 | 78.4 | A | 8.52 | 0.2 | 100 0 0 | Te 67%, Zn 19% |
| 127.9 | 78.2 | A | 1.09 | 0.0 | 55 19 26 | Te 61%, Zn 17% |
| 132.7 | 75.4 | A | 50.2 | 1.2 | 100 0 0 | F 44%, Te 38% |
| 135.3 | 73.9 | A | 8.72 | 0.2 | 16 27 57 | Te 54%, F 20%, Zn 17% |
| 136.2 | 73.4 | A | 1.33 | 0.0 | 93 2 4 | Te 51%, Zn 25% |
| 137.2 | 72.9 | A | 0.477 | 0.0 | 56 3 40 | Te 55%, F 27% |
| 138.7 | 72.1 | A | 0.756 | 0.0 | 23 33 44 | F 35%, Ce 26%, Te 25% |
| 139.9 | 71.5 | A | 0.977 | 0.0 | 68 17 15 | F 46%, Zn 21%, Te 17% |
| 145.1 | 68.9 | A | 19.7 | 0.5 | 100 0 0 | Zn 49%, Te 38% |
| 145.7 | 68.6 | A | 1.52 | 0.0 | 5 42 53 | Zn 47%, Te 24%, F 19% |
| 147.5 | 67.8 | A | 2.68 | 0.1 | 0 64 36 | Zn 35%, Te 31%, F 18% |
| 149.6 | 66.8 | A | 13.9 | 0.3 | 96 1 3 | Zn 39%, Te 28%, F 24% |
| 150.9 | 66.3 | A | 19.6 | 0.5 | 9 59 32 | Ce 34%, F 26%, Zn 24% |
| 151.6 | 66.0 | A | 24.8 | 0.6 | 97 2 1 | Zn 51%, Te 36% |
| 154.5 | 64.7 | A | 23.8 | 0.6 | 100 0 0 | Te 46%, Zn 46% |
| 156.0 | 64.1 | A | 29.4 | 0.7 | 0 44 56 | Zn 57%, Te 34% |
| 159.0 | 62.9 | A | 7.64 | 0.2 | 3 22 74 | F 31%, Zn 27%, Ce 22% |
| 160.0 | 62.5 | A | 6.69 | 0.2 | 50 2 48 | Ce 48%, F 38% |
| 160.7 | 62.2 | A | 13.0 | 0.3 | 11 31 58 | F 52%, Ce 32% |
| 162.8 | 61.4 | A | 4.29 | 0.1 | 86 1 13 | F 35%, Ce 32%, Te 19% |
| 163.8 | 61.1 | A | 3.40 | 0.1 | 1 2 97 | Te 77%, Zn 19% |
| 164.8 | 60.7 | A | 26.1 | 0.6 | 100 0 0 | Te 58%, Zn 27% |
| 166.9 | 59.9 | A | 42.8 | 1.1 | 0 42 57 | Zn 61%, Te 35% |
| 167.8 | 59.6 | A | 0.113 | 0.0 | 0 48 52 | Zn 59%, Te 37% |
| 170.5 | 58.7 | A | 18.3 | 0.5 | 49 4 47 | Zn 58%, Te 34% |
| 170.5 | 58.6 | A | 25.8 | 0.6 | 12 7 80 | Zn 60%, Te 35% |
| 171.1 | 58.5 | A | 0.793 | 0.0 | 86 1 13 | Zn 49%, Te 48% |
| 172.7 | 57.9 | A | 22.1 | 0.5 | 0 99 0 | Zn 36%, F 25%, Te 20% |
| 174.6 | 57.3 | A | 144 | 3.5 | 0 10 90 | Zn 62%, Te 32% |
| 175.1 | 57.1 | A | 2.57 | 0.1 | 86 0 14 | Zn 47%, Te 47% |
| 177.2 | 56.4 | A | 4.88 | 0.1 | 100 0 0 | F 38%, Ce 28%, Zn 25% |
| 178.5 | 56.0 | A | 7.27 | 0.2 | 0 84 15 | Zn 50%, Te 29% |
| 178.7 | 56.0 | A | 6.48 | 0.2 | 100 0 0 | Zn 61%, Te 35% |
| 179.6 | 55.7 | A | 9.06 | 0.2 | 2 93 5 | Te 38%, Zn 36% |
| 181.9 | 55.0 | A | 35.8 | 0.9 | 96 4 0 | Zn 45%, F 27%, Te 23% |
| 182.3 | 54.8 | A | 38.5 | 0.9 | 2 97 1 | Zn 64%, Te 31% |
| 183.4 | 54.5 | A | 0.461 | 0.0 | 2 81 17 | Zn 38%, F 30%, Te 29% |
| 184.4 | 54.2 | A | 35.6 | 0.9 | 3 86 11 | Zn 45%, Te 35%, F 17% |
| 184.9 | 54.1 | A | 12.1 | 0.3 | 60 31 9 | Zn 34%, F 30%, Te 21% |
| 185.6 | 53.9 | A | 119 | 2.9 | 0 2 98 | Zn 55%, Te 40% |
| 187.3 | 53.4 | A | 2.02 | 0.0 | 43 23 33 | F 62%, Zn 18% |
| 187.6 | 53.3 | A | 2.52 | 0.1 | 95 2 3 | Zn 43%, Te 30%, F 22% |
| 189.7 | 52.7 | A | 1.35 | 0.0 | 90 0 9 | Te 67%, Zn 24% |
| 190.6 | 52.5 | A | 7.50 | 0.2 | 1 1 98 | Te 46%, F 29%, Zn 20% |
| 192.5 | 51.9 | A | 7.47 | 0.2 | 12 35 52 | F 61%, Te 18% |
| 193.1 | 51.8 | A | 34.3 | 0.8 | 99 1 0 | F 73% |
| 195.3 | 51.2 | A | 0.544 | 0.0 | 8 22 71 | F 93% |
| 200.6 | 49.9 | A | 30.0 | 0.7 | 0 29 71 | Zn 58%, Te 38% |
| 201.1 | 49.7 | A | 57.7 | 1.4 | 99 0 1 | Zn 57%, Te 36% |
| 202.9 | 49.3 | A | 34.2 | 0.8 | 0 78 22 | Zn 65%, Te 26% |
| 204.2 | 49.0 | A | 42.2 | 1.0 | 100 0 0 | Zn 52%, Te 23%, F 17% |
| 206.2 | 48.5 | A | 66.5 | 1.6 | 99 1 0 | Zn 44%, F 27%, Te 21% |
| 206.4 | 48.5 | A | 12.9 | 0.3 | 54 46 0 | Zn 42%, F 25%, Te 20% |
| 207.6 | 48.2 | A | 27.5 | 0.7 | 100 0 0 | Zn 65%, Te 24% |
| 209.3 | 47.8 | A | 75.0 | 1.8 | 7 52 41 | F 44%, Zn 25%, Ce 23% |
| 209.6 | 47.7 | A | 67.5 | 1.7 | 23 31 47 | F 53%, Ce 22%, Zn 19% |
| 210.3 | 47.5 | A | 43.4 | 1.1 | 1 21 79 | F 47%, Zn 30% |
| 211.0 | 47.4 | A | 36.0 | 0.9 | 98 0 2 | F 44%, Zn 24%, Ce 20% |
| 211.9 | 47.2 | A | 13.9 | 0.3 | 7 36 57 | F 34%, Zn 31%, Ce 21% |
| 212.4 | 47.1 | A | 293 | 7.2 | 0 8 91 | F 51%, Ce 21%, Zn 19% |
| 215.7 | 46.4 | A | 282 | 6.9 | 0 20 80 | F 72%, Ce 24% |
| 220.1 | 45.4 | A | 49.8 | 1.2 | 72 3 25 | F 90% |
| 222.3 | 45.0 | A | 15.4 | 0.4 | 66 1 32 | F 91% |
| 222.7 | 44.9 | A | 20.1 | 0.5 | 15 5 81 | F 91% |
| 229.9 | 43.5 | A | 15.2 | 0.4 | 35 12 52 | F 78%, Ce 19% |
| 230.6 | 43.4 | A | 10.9 | 0.3 | 30 6 64 | F 77%, Ce 21% |
| 231.3 | 43.2 | A | 39.9 | 1.0 | 15 23 62 | F 74%, Ce 21% |
| 233.6 | 42.8 | A | 156 | 3.8 | 99 0 1 | F 89% |
| 239.3 | 41.8 | A | 13.7 | 0.3 | 89 0 11 | F 87% |
| 241.9 | 41.3 | A | 51.8 | 1.3 | 2 6 93 | F 89% |
| 242.7 | 41.2 | A | 2.68 | 0.1 | 76 16 8 | F 89% |
| 245.8 | 40.7 | A | 22.2 | 0.5 | 46 7 47 | F 84%, Ce 15% |
| 247.1 | 40.5 | A | 40.8 | 1.0 | 96 3 1 | F 90% |
| 248.5 | 40.2 | A | 14.0 | 0.3 | 99 1 0 | F 91% |
| 252.0 | 39.7 | A | 10.4 | 0.3 | 0 5 95 | F 87% |
| 255.1 | 39.2 | A | 1.30 | 0.0 | 1 7 91 | F 88% |
| 261.9 | 38.2 | A | 23.4 | 0.6 | 0 19 81 | F 94% |
| 262.4 | 38.1 | A | 26.4 | 0.6 | 0 100 0 | F 91% |
| 265.5 | 37.7 | A | 98.8 | 2.4 | 0 86 14 | F 91% |
| 265.9 | 37.6 | A | 30.8 | 0.8 | 1 83 16 | F 92% |
| 270.0 | 37.0 | A | 71.6 | 1.8 | 1 82 17 | F 89% |
| 270.4 | 37.0 | A | 96.8 | 2.4 | 3 91 6 | F 91% |
| 272.1 | 36.8 | A | 147 | 3.6 | 1 94 5 | F 89% |
| 274.3 | 36.5 | A | 28.3 | 0.7 | 0 100 0 | F 97% |
| 277.2 | 36.1 | A | 29.5 | 0.7 | 98 0 1 | F 97% |
| 278.3 | 35.9 | A | 81.2 | 2.0 | 78 21 1 | F 94% |
| 279.3 | 35.8 | A | 38.7 | 0.9 | 95 3 2 | F 94% |
| 281.2 | 35.6 | A | 64.5 | 1.6 | 85 14 1 | F 96% |
| 283.1 | 35.3 | A | 44.3 | 1.1 | 1 99 0 | F 89% |
| 285.3 | 35.1 | A | 55.9 | 1.4 | 1 1 98 | F 87% |
| 286.9 | 34.9 | A | 70.1 | 1.7 | 99 0 1 | F 93% |
| 290.3 | 34.4 | A | 30.5 | 0.7 | 16 14 70 | F 93% |
| 290.9 | 34.4 | A | 49.3 | 1.2 | 31 13 56 | F 94% |
| 296.5 | 33.7 | A | 40.7 | 1.0 | 98 1 1 | F 95% |
| 299.2 | 33.4 | A | 23.4 | 0.6 | 4 28 69 | F 96% |
| 301.1 | 33.2 | A | 38.0 | 0.9 | 1 32 67 | F 97% |
| 305.1 | 32.8 | A | 4.19 | 0.1 | 27 69 3 | F 98% |
| 306.2 | 32.7 | A | 175 | 4.3 | 0 92 8 | F 96% |
| 316.0 | 31.6 | A | 1.69 | 0.0 | 0 62 38 | F 95% |
| 316.7 | 31.6 | A | 9.94 | 0.2 | 0 20 80 | F 96% |
| 317.4 | 31.5 | A | 2.74 | 0.1 | 5 25 70 | F 96% |
| 323.4 | 30.9 | A | 24.8 | 0.6 | 0 81 18 | F 93% |
| 325.6 | 30.7 | A | 4.65 | 0.1 | 9 6 85 | F 98% |
| 326.7 | 30.6 | A | 2.46 | 0.1 | 76 2 22 | F 96% |
| 333.3 | 30.0 | A | 6.31 | 0.2 | 99 1 0 | F 96% |
| 340.6 | 29.4 | A | 6.85 | 0.2 | 0 100 0 | F 91% |
| 347.3 | 28.8 | A | 0.811 | 0.0 | 100 0 0 | F 98% |
| 349.4 | 28.6 | A | 0.131 | 0.0 | 50 46 4 | F 92% |
| 357.4 | 28.0 | A | 77.3 | 1.9 | 0 65 35 | F 91% |
| 370.8 | 27.0 | A | 2.21 | 0.1 | 99 0 0 | F 96% |
| 388.9 | 25.7 | A | 21.1 | 0.5 | 0 83 17 | F 92% |
| 389.1 | 25.7 | A | 2.96 | 0.1 | 78 19 3 | F 92% |
| 405.1 | 24.7 | A | 8.10 | 0.2 | 0 100 0 | F 97% |
| 405.4 | 24.7 | A | 1.44 | 0.0 | 13 87 0 | F 96% |
| 415.4 | 24.1 | A | 23.3 | 0.6 | 0 79 20 | F 99% |
| 417.3 | 24.0 | A | 0.694 | 0.0 | 97 3 0 | F 99% |
| 425.4 | 23.5 | A | 94.8 | 2.3 | 0 73 27 | F 98% |

In 1 of the 360 displaced cells the energy misses what the forces imply, by 1.8 meV, so the electrons probably settled in another state there. The force constants include those forces, so the modes and all that rests on them are unreliable, and a soft or imaginary one here doesn't show that the structure is unstable.

The modes at 25 cm⁻¹ (A) and 26 cm⁻¹ (A) can't be told from zero, as the noise in the force constants is worth up to 45 cm⁻¹ there.

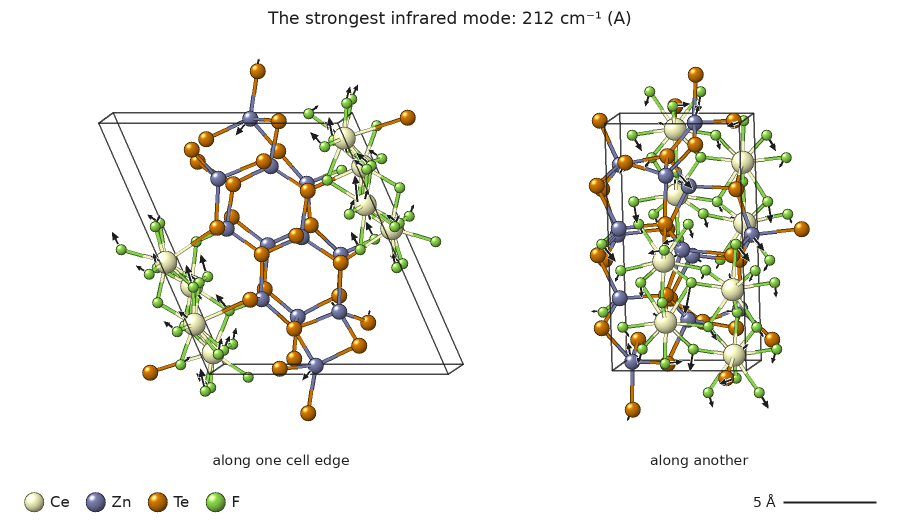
The strongest infrared mode of polymorph S1 of Ce2Zn3Te4F6, at 212 cm⁻¹ (A). Its kinetic energy and motion: F 51%, Ce 21%, Zn 19%. The arrows give the atoms' displacements, much enlarged and seen along two edges of the cell. Those under 15% of the largest are left out.

## The spectrum

A line's oscillator tensor is S(αβ) = 4π(e²/4πε₀) p(α) p(β)/V, with e²/4πε₀ = 14.400 eV Å and V = 1300.60 Å³, times 521.47² to put it in cm⁻². With ε∞, from the permittivity's run, in the last row:

| cm⁻¹ | S xx | yy | zz | yz | xz | xy |
| --- | --- | --- | --- | --- | --- | --- |
| 34.8 | 124 | 0 | 0 | 0 | -5 | 4 |
| 35.9 | 0 | 44 | 77 | -58 | 5 | -4 |
| 36.7 | 33 | 0 | 0 | 0 | 1 | -2 |
| 38.0 | 23 | 0 | 2 | 1 | -6 | -3 |
| 38.4 | 3 | 16 | 4 | 8 | 3 | 7 |
| 41.8 | 1 | 2 | 2 | -2 | -1 | 1 |
| 42.6 | 164 | 0 | 0 | 0 | -3 | 0 |
| 45.4 | 0 | 0 | 81 | 2 | 6 | 0 |
| 45.7 | 3 | 0 | 0 | 0 | -1 | 0 |
| 47.8 | 15 | 3 | 0 | 0 | -1 | -6 |
| 48.0 | 0 | 13 | 8 | -10 | 2 | -2 |
| 50.9 | 1 | 361 | 57 | 144 | 8 | 21 |
| 51.8 | 0 | 199 | 121 | -155 | 1 | -2 |
| 53.4 | 20 | 0 | 0 | 0 | 1 | 1 |
| 55.5 | 3 | 10 | 30 | -18 | -10 | 6 |
| 55.9 | 0 | 28 | 10 | -17 | -1 | 2 |
| 57.1 | 0 | 3 | 1 | 2 | 0 | -1 |
| 59.4 | 2 | 293 | 6 | 43 | -3 | -21 |
| 60.0 | 125 | 0 | 0 | 0 | -5 | -4 |
| 61.9 | 6 | 1 | 0 | 0 | 1 | -2 |
| 65.1 | 10 | 13 | 2 | -5 | -5 | 12 |
| 65.4 | 6 | 1 | 14 | -4 | 9 | -3 |
| 65.8 | 124 | 0 | 0 | 0 | 5 | 8 |
| 66.7 | 2 | 1 | 8 | -3 | -4 | 1 |
| 66.9 | 5 | 7 | 29 | -14 | 12 | -6 |
| 67.6 | 0 | 53 | 337 | 134 | -12 | -5 |
| 68.0 | 62 | 1 | 12 | 3 | -27 | -8 |
| 70.6 | 1 | 28 | 1 | -5 | 1 | -6 |
| 71.6 | 2 | 10 | 6 | -8 | 3 | -4 |
| 72.9 | 204 | 41 | 0 | 0 | -1 | -92 |
| 73.1 | 933 | 10 | 0 | -2 | -20 | 97 |
| 75.3 | 51 | 1 | 13 | -4 | -25 | 7 |
| 76.0 | 2 | 23 | 219 | 71 | 22 | 7 |
| 82.4 | 0 | 8 | 158 | 35 | 0 | 0 |
| 85.9 | 19 | 1 | 1 | -1 | -5 | 4 |
| 88.3 | 339 | 2 | 3 | -2 | -31 | 24 |
| 88.6 | 2 | 149 | 136 | -142 | 18 | -19 |
| 92.2 | 18 | 0 | 2 | 0 | 6 | 1 |
| 93.6 | 1 | 1 | 0 | 0 | 0 | 1 |
| 94.8 | 0 | 112 | 23 | 51 | -1 | -3 |
| 98.3 | 0 | 73 | 507 | -193 | 13 | -5 |
| 99.4 | 129 | 3 | 17 | -8 | -47 | 21 |
| 104.2 | 0 | 190 | 34 | -81 | 4 | -9 |
| 104.9 | 30 | 0 | 2 | 0 | 8 | 1 |
| 107.4 | 31 | 321 | 9 | 54 | 17 | 100 |
| 108.2 | 22 | 1044 | 68 | 266 | 39 | 152 |
| 110.0 | 329 | 954 | 281 | 517 | -304 | -560 |
| 112.4 | 2884 | 47 | 73 | 58 | 458 | 368 |
| 113.6 | 1 | 3 | 38 | -11 | -7 | 2 |
| 114.8 | 1 | 1 | 247 | -11 | 13 | -1 |
| 118.7 | 18 | 0 | 22 | 0 | 20 | 0 |
| 119.4 | 1273 | 1 | 12 | 3 | -125 | -32 |
| 120.9 | 1277 | 0 | 1 | 0 | -26 | -3 |
| 121.5 | 62 | 7 | 3 | -4 | 13 | -20 |
| 124.3 | 595 | 125 | 90 | 106 | 231 | 272 |
| 126.2 | 0 | 9 | 109 | -31 | -1 | 0 |
| 126.3 | 25 | 1 | 690 | -22 | -131 | 4 |
| 126.7 | 1037 | 11 | 10 | 11 | -102 | -108 |
| 127.5 | 1317 | 6 | 0 | -1 | -20 | 89 |
| 127.9 | 93 | 33 | 43 | -38 | 63 | -55 |
| 132.7 | 7779 | 3 | 7 | -4 | -226 | 143 |
| 135.3 | 220 | 364 | 770 | 529 | -412 | -283 |
| 136.2 | 193 | 5 | 9 | -7 | -41 | 31 |
| 137.2 | 42 | 2 | 30 | 8 | -35 | -10 |
| 138.7 | 28 | 38 | 52 | 44 | 38 | 32 |
| 139.9 | 103 | 26 | 23 | -24 | -48 | 51 |
| 145.1 | 3038 | 2 | 13 | -5 | 196 | -74 |
| 145.7 | 11 | 99 | 126 | -112 | -38 | 34 |
| 147.5 | 0 | 268 | 148 | -199 | -7 | 9 |
| 149.6 | 2071 | 24 | 67 | -40 | 371 | -221 |
| 150.9 | 273 | 1803 | 966 | -1319 | -513 | 701 |
| 151.6 | 3742 | 87 | 25 | -46 | 304 | -569 |
| 154.5 | 3680 | 9 | 0 | 0 | 9 | -179 |
| 156.0 | 10 | 1990 | 2570 | -2261 | -159 | 140 |
| 159.0 | 37 | 267 | 882 | 485 | 182 | 100 |
| 160.0 | 521 | 18 | 499 | -96 | -510 | 98 |
| 160.7 | 223 | 633 | 1158 | -856 | 508 | -375 |
| 162.8 | 572 | 9 | 85 | -28 | -221 | 72 |
| 163.8 | 6 | 8 | 514 | 66 | -55 | -7 |
| 164.8 | 4040 | 0 | 7 | -1 | 173 | -15 |
| 166.9 | 5 | 2823 | 3820 | -3284 | -134 | 115 |
| 167.8 | 0 | 8 | 9 | -9 | 1 | -1 |
| 170.5 | 1388 | 118 | 1341 | -398 | -1364 | 405 |
| 170.5 | 497 | 292 | 3214 | -969 | 1264 | -381 |
| 171.1 | 106 | 1 | 16 | 4 | -42 | -10 |
| 172.7 | 14 | 3417 | 5 | -134 | -9 | 217 |
| 174.6 | 0 | 2227 | 20157 | 6699 | 56 | 19 |
| 175.1 | 342 | 0 | 56 | 0 | 139 | -1 |
| 177.2 | 756 | 0 | 2 | 0 | 41 | 6 |
| 178.5 | 3 | 953 | 172 | -405 | 24 | -57 |
| 178.7 | 1004 | 1 | 0 | 0 | -7 | -37 |
| 179.6 | 32 | 1305 | 69 | 299 | -47 | -205 |
| 181.9 | 5312 | 242 | 8 | 45 | 211 | 1133 |
| 182.3 | 127 | 5817 | 40 | 480 | -71 | -859 |
| 183.4 | 1 | 58 | 12 | 27 | -4 | -9 |
| 184.4 | 139 | 4772 | 623 | -1724 | 294 | -814 |
| 184.9 | 1133 | 582 | 168 | -313 | -436 | 812 |
| 185.6 | 6 | 287 | 18229 | -2287 | 322 | -40 |
| 187.3 | 136 | 72 | 105 | 87 | -120 | -99 |
| 187.6 | 373 | 6 | 12 | -8 | -67 | 47 |
| 189.7 | 190 | 0 | 20 | 2 | 61 | 5 |
| 190.6 | 10 | 8 | 1145 | 96 | -108 | -9 |
| 192.5 | 143 | 411 | 605 | -499 | 294 | -242 |
| 193.1 | 5278 | 29 | 15 | -21 | -281 | 388 |
| 195.3 | 6 | 18 | 60 | -33 | 20 | -11 |
| 200.6 | 4 | 1368 | 3281 | -2119 | 110 | -71 |
| 201.1 | 8867 | 23 | 64 | -38 | -751 | 452 |
| 202.9 | 8 | 4149 | 1158 | -2192 | 98 | -186 |
| 204.2 | 6539 | 9 | 1 | -3 | 72 | -241 |
| 206.2 | 10258 | 58 | 5 | 18 | -235 | -771 |
| 206.4 | 1071 | 929 | 1 | -26 | -28 | 997 |
| 207.6 | 4250 | 3 | 13 | -7 | -235 | 120 |
| 209.3 | 852 | 6056 | 4735 | -5355 | -2009 | 2272 |
| 209.6 | 2363 | 3238 | 4870 | -3971 | 3392 | -2766 |
| 210.3 | 49 | 1394 | 5299 | -2717 | 508 | -260 |
| 211.0 | 5451 | 8 | 128 | -32 | -834 | 206 |
| 211.9 | 161 | 768 | 1228 | 971 | -444 | -351 |
| 212.4 | 120 | 3844 | 41542 | -12637 | 2230 | -678 |
| 215.7 | 6 | 8794 | 35014 | -17548 | -450 | 226 |
| 220.1 | 5563 | 244 | 1924 | -685 | -3272 | 1166 |
| 222.3 | 1590 | 30 | 771 | 153 | -1107 | -220 |
| 222.7 | 459 | 145 | 2511 | 603 | 1074 | 258 |
| 229.9 | 835 | 292 | 1226 | 598 | -1012 | -494 |
| 230.6 | 513 | 97 | 1075 | 323 | 743 | 223 |
| 231.3 | 939 | 1441 | 3816 | -2345 | 1893 | -1163 |
| 233.6 | 23959 | 41 | 151 | -78 | -1902 | 986 |
| 239.3 | 1887 | 9 | 233 | 46 | -664 | -132 |
| 241.9 | 140 | 443 | 7451 | -1818 | 1023 | -250 |
| 242.7 | 318 | 67 | 32 | -46 | -100 | 146 |
| 245.8 | 1571 | 234 | 1633 | -619 | 1602 | -607 |
| 247.1 | 6056 | 212 | 64 | -116 | -622 | 1133 |
| 248.5 | 2153 | 21 | 2 | -6 | -64 | 210 |
| 252.0 | 0 | 81 | 1530 | -351 | 22 | -5 |
| 255.1 | 3 | 15 | 185 | -53 | -22 | 6 |
| 261.9 | 0 | 707 | 2929 | -1439 | -20 | 10 |
| 262.4 | 1 | 4095 | 1 | -62 | -1 | 70 |
| 265.5 | 28 | 13134 | 2171 | 5340 | 248 | 611 |
| 265.9 | 58 | 3984 | 743 | 1720 | 208 | 481 |
| 270.0 | 122 | 9060 | 1927 | 4179 | -485 | -1051 |
| 270.4 | 407 | 13714 | 912 | 3536 | 609 | 2362 |
| 272.1 | 273 | 21478 | 1115 | 4895 | -552 | -2421 |
| 274.3 | 2 | 4387 | 4 | 140 | -3 | -83 |
| 277.2 | 4510 | 3 | 65 | -15 | -543 | 125 |
| 278.3 | 9856 | 2673 | 82 | -468 | 899 | -5132 |
| 279.3 | 5695 | 204 | 102 | -145 | -764 | 1078 |
| 281.2 | 8476 | 1400 | 131 | 428 | 1052 | 3445 |
| 283.1 | 46 | 6814 | 11 | -276 | -23 | 559 |
| 285.3 | 99 | 99 | 8480 | -917 | 915 | -99 |
| 286.9 | 10813 | 6 | 67 | -19 | 853 | -244 |
| 290.3 | 768 | 651 | 3320 | 1470 | 1597 | 707 |
| 290.9 | 2352 | 986 | 4320 | 2064 | -3188 | -1523 |
| 296.5 | 6186 | 33 | 94 | 55 | 761 | 449 |
| 299.2 | 131 | 1009 | 2491 | 1585 | -571 | -363 |
| 301.1 | 72 | 1868 | 3955 | 2718 | -535 | -368 |
| 305.1 | 179 | 450 | 22 | -100 | 63 | -284 |
| 306.2 | 76 | 24971 | 2108 | 7256 | 401 | 1379 |
| 316.0 | 1 | 163 | 98 | 127 | -8 | -11 |
| 316.7 | 0 | 315 | 1228 | 622 | 7 | 4 |
| 317.4 | 19 | 107 | 299 | 179 | 76 | 45 |
| 323.4 | 9 | 3139 | 706 | 1489 | -80 | -168 |
| 325.6 | 65 | 40 | 617 | 157 | -200 | -51 |
| 326.7 | 288 | 9 | 85 | 27 | 156 | 50 |
| 333.3 | 972 | 7 | 1 | 3 | -36 | -82 |
| 340.6 | 1 | 1061 | 1 | -35 | -1 | 31 |
| 347.3 | 126 | 0 | 0 | 0 | 5 | 4 |
| 349.4 | 10 | 9 | 1 | 3 | -3 | -10 |
| 357.4 | 0 | 7753 | 4254 | 5743 | -9 | -12 |
| 370.8 | 342 | 1 | 1 | 1 | 18 | 17 |
| 388.9 | 4 | 2717 | 560 | 1233 | 47 | 104 |
| 389.1 | 358 | 87 | 14 | 35 | -72 | -177 |
| 405.1 | 5 | 1251 | 1 | 33 | 2 | 82 |
| 405.4 | 29 | 194 | 0 | 9 | 3 | 75 |
| 415.4 | 6 | 2879 | 738 | -1458 | 69 | -135 |
| 417.3 | 104 | 3 | 0 | -1 | -7 | 17 |
| 425.4 | 0 | 10755 | 3959 | 6525 | 43 | 70 |
| ε∞ | 5.856 | 4.325 | 5.852 | -0.933 | -0.001 | 0.000 |

Each line is a damped oscillator, which adds S/(ω₀² − ω² − iγω) to ε∞. A harmonic calculation gives no γ, so for drawing and tabulating the curves it is set to 3 cm⁻¹ plus 2% of ω₀, which is a setting and not a result. The peaks' heights rest on that, and their areas don't. With the complex index N = √ε, the reflectivity at normal incidence is |(N − 1)/(N + 1)|² and the absorption coefficient is 4πω Im N, with ω in cm⁻¹. Where a line is strong enough for its longitudinal frequency to lie well above it compared with the damping, the real part of the permittivity along its polarisation is negative over much of the range between the two, so light of that polarisation is strongly reflected there (a reststrahlen band), with a peak reflectivity that depends on the assumed damping. The permittivity has off-diagonal entries, which mix the polarisations, so these curves from its diagonal are approximate.

| cm⁻¹ | ε xx (real, imaginary) | ε yy (real, imaginary) | ε zz (real, imaginary) | Reflectivity along x, y, z (%) | Mean absorption (cm⁻¹) |
| --- | --- | --- | --- | --- | --- |
| 5 | 11.30, 0.01 | 8.39, 0.01 | 11.40, 0.01 | 29.3 23.7 29.5 | 0.0778 |
| 10 | 11.33, 0.02 | 8.41, 0.01 | 11.42, 0.02 | 29.4 23.7 29.5 | 0.323 |
| 15 | 11.39, 0.03 | 8.44, 0.02 | 11.46, 0.02 | 29.5 23.8 29.6 | 0.781 |
| 20 | 11.48, 0.05 | 8.50, 0.03 | 11.52, 0.04 | 29.6 23.9 29.7 | 1.58 |
| 25 | 11.63, 0.09 | 8.58, 0.05 | 11.61, 0.06 | 29.9 24.1 29.8 | 3.13 |
| 30 | 11.94, 0.23 | 8.72, 0.09 | 11.76, 0.11 | 30.4 24.4 30.1 | 7.96 |
| 35 | 11.75, 1.26 | 8.91, 0.38 | 11.94, 0.56 | 30.2 24.8 30.4 | 48.0 |
| 40 | 11.57, 0.70 | 8.78, 0.27 | 11.67, 0.26 | 29.8 24.5 29.9 | 31.2 |
| 45 | 11.02, 0.58 | 9.30, 0.39 | 11.92, 0.64 | 28.9 25.6 30.4 | 45.8 |
| 50 | 11.50, 0.29 | 9.71, 2.24 | 11.97, 0.79 | 29.7 27.2 30.5 | 108 |
| 55 | 11.90, 0.35 | 7.84, 1.04 | 11.49, 0.53 | 30.3 22.7 29.7 | 72.3 |
| 60 | 12.18, 0.82 | 7.57, 1.34 | 11.85, 0.32 | 30.8 22.2 30.2 | 102 |
| 65 | 12.59, 1.00 | 7.92, 0.45 | 12.44, 0.79 | 31.5 22.7 31.2 | 90.3 |
| 70 | 13.13, 1.63 | 8.12, 0.43 | 11.43, 0.82 | 32.4 23.1 29.6 | 123 |
| 75 | 10.17, 2.40 | 8.22, 0.33 | 11.98, 0.87 | 28.1 23.3 30.5 | 175 |
| 80 | 11.25, 0.64 | 8.51, 0.21 | 11.94, 0.57 | 29.3 24.0 30.4 | 71.5 |
| 85 | 12.22, 0.70 | 8.87, 0.30 | 12.05, 0.53 | 30.9 24.7 30.6 | 80.5 |
| 90 | 12.09, 0.94 | 8.90, 0.51 | 12.27, 0.57 | 30.7 24.8 30.9 | 114 |
| 95 | 12.92, 0.61 | 9.24, 0.61 | 12.88, 0.72 | 31.9 25.6 31.9 | 113 |
| 100 | 13.75, 0.91 | 9.67, 0.71 | 12.29, 1.04 | 33.1 26.4 31.0 | 161 |
| 105 | 15.12, 1.32 | 10.43, 1.89 | 12.93, 0.65 | 35.0 28.3 31.9 | 242 |
| 110 | 16.74, 4.10 | 7.64, 3.48 | 13.24, 1.11 | 37.7 24.8 32.5 | 583 |
| 115 | 13.32, 4.28 | 7.55, 0.91 | 13.24, 1.05 | 34.0 22.0 32.5 | 427 |
| 120 | 14.52, 5.84 | 8.48, 0.51 | 13.90, 0.79 | 36.4 23.9 33.3 | 475 |
| 125 | 14.79, 5.94 | 8.97, 0.59 | 14.57, 1.63 | 36.7 25.0 34.4 | 560 |
| 130 | 14.87, 8.49 | 9.48, 0.54 | 14.37, 1.21 | 38.8 26.0 34.0 | 712 |
| 135 | 6.81, 8.20 | 9.95, 0.94 | 15.12, 1.79 | 32.7 27.0 35.1 | 998 |
| 140 | 10.35, 3.86 | 10.38, 0.81 | 15.66, 1.27 | 29.6 27.8 35.7 | 514 |
| 145 | 12.44, 6.60 | 11.47, 1.33 | 17.29, 1.64 | 34.9 29.8 37.6 | 789 |
| 150 | 11.82, 8.99 | 11.81, 3.16 | 18.77, 3.04 | 36.9 31.2 39.4 | 1280 |
| 155 | 7.03, 7.88 | 11.07, 3.62 | 19.88, 5.11 | 32.2 30.5 41.1 | 1581 |
| 160 | 9.02, 4.81 | 10.73, 3.10 | 19.48, 6.28 | 28.8 29.5 41.2 | 1304 |
| 165 | 8.85, 6.46 | 12.35, 3.97 | 22.08, 7.98 | 31.0 32.5 43.9 | 1673 |
| 170 | 9.17, 4.65 | 12.04, 5.49 | 22.65, 13.67 | 28.8 33.4 47.0 | 2063 |
| 175 | 10.95, 4.13 | 10.16, 7.07 | 12.65, 21.93 | 30.7 33.2 50.2 | 3066 |
| 180 | 12.02, 6.66 | 10.70, 8.54 | 11.77, 10.84 | 34.5 35.5 39.0 | 2718 |
| 185 | 9.75, 6.05 | 4.34, 9.14 | 12.52, 18.52 | 31.4 34.8 47.3 | 3756 |
| 190 | 12.54, 5.74 | 5.34, 3.63 | 6.50, 9.71 | 34.2 21.1 35.5 | 2506 |
| 195 | 12.72, 7.58 | 8.24, 2.95 | 12.21, 6.41 | 36.1 25.2 34.4 | 1973 |
| 200 | 15.82, 12.40 | 10.81, 5.11 | 18.23, 8.99 | 42.7 31.5 41.7 | 2718 |
| 205 | 9.47, 19.01 | 10.27, 7.66 | 24.73, 14.12 | 47.9 34.1 48.1 | 4226 |
| 210 | 0.23, 14.57 | 7.25, 12.20 | 26.05, 37.31 | 48.2 39.7 59.1 | 6737 |
| 215 | 1.33, 7.31 | 2.00, 10.36 | -7.91, 44.48 | 33.7 39.5 68.5 | 8075 |
| 220 | 4.14, 7.76 | 0.49, 4.60 | -18.15, 19.06 | 31.6 27.5 74.2 | 7075 |
| 225 | 5.29, 6.20 | 3.08, 2.37 | -11.51, 9.14 | 27.7 13.4 72.3 | 5137 |
| 230 | 8.88, 10.42 | 4.78, 2.33 | -6.55, 7.45 | 37.2 16.9 61.6 | 4758 |
| 235 | -1.02, 14.21 | 5.54, 1.74 | -4.85, 5.09 | 49.6 17.7 58.7 | 5479 |
| 240 | -1.17, 6.78 | 7.08, 1.61 | -2.01, 5.81 | 40.0 21.3 42.6 | 4349 |
| 245 | 1.06, 6.43 | 8.41, 1.84 | -3.44, 5.00 | 31.8 24.5 51.0 | 4257 |
| 250 | -0.97, 4.91 | 10.16, 2.20 | -1.91, 3.12 | 35.8 28.0 42.7 | 3918 |
| 255 | 0.95, 2.34 | 12.81, 3.44 | -0.43, 2.52 | 14.5 32.8 26.6 | 2764 |
| 260 | 3.09, 1.81 | 16.28, 7.59 | 1.23, 3.01 | 11.3 39.2 17.4 | 2633 |
| 265 | 5.12, 2.10 | 15.10, 16.55 | 1.11, 3.77 | 17.2 46.0 21.6 | 3943 |
| 270 | 7.31, 3.47 | 6.38, 23.60 | 0.91, 3.54 | 24.2 52.8 21.3 | 5433 |
| 275 | 9.13, 7.76 | -6.20, 15.91 | 1.39, 2.53 | 33.3 59.0 14.1 | 6302 |
| 280 | 2.96, 12.45 | -4.40, 8.96 | 3.08, 2.94 | 42.1 53.3 15.7 | 6644 |
| 285 | -0.42, 9.20 | -3.74, 6.21 | 2.87, 5.40 | 41.8 51.4 25.3 | 6940 |
| 290 | -2.32, 6.71 | -1.43, 3.97 | 0.78, 5.39 | 44.8 37.7 29.2 | 6533 |
| 295 | -1.90, 4.79 | 0.93, 3.52 | 0.16, 3.59 | 41.4 21.1 25.3 | 5378 |
| 300 | -2.20, 2.85 | 3.02, 5.37 | 0.36, 3.71 | 46.7 25.1 24.6 | 5346 |
| 305 | -1.00, 1.44 | 1.18, 9.93 | -0.24, 2.65 | 38.4 39.9 25.0 | 5724 |
| 310 | -0.01, 0.87 | -4.47, 6.22 | 0.17, 1.56 | 17.6 54.9 15.8 | 5146 |
| 315 | 0.76, 0.61 | -2.91, 2.88 | 0.93, 1.30 | 3.0 53.6 7.2 | 3665 |
| 320 | 1.35, 0.51 | -1.46, 2.15 | 1.15, 1.10 | 1.6 41.0 5.1 | 2828 |
| 325 | 1.80, 0.52 | -1.16, 1.88 | 1.40, 0.94 | 2.9 37.9 3.9 | 2543 |
| 330 | 2.08, 0.56 | -0.50, 1.09 | 1.67, 0.58 | 4.0 30.1 2.7 | 1846 |
| 335 | 2.15, 0.53 | 0.32, 0.86 | 2.10, 0.40 | 4.2 9.9 3.8 | 1209 |
| 340 | 2.37, 0.32 | 0.86, 0.93 | 2.49, 0.35 | 4.7 4.7 5.3 | 949 |
| 345 | 2.64, 0.25 | 1.28, 0.85 | 2.86, 0.38 | 5.8 3.3 6.8 | 789 |
| 350 | 2.83, 0.21 | 1.92, 1.07 | 3.22, 0.56 | 6.6 5.4 8.5 | 863 |
| 355 | 3.03, 0.17 | 2.07, 2.07 | 3.32, 1.12 | 7.3 10.8 9.9 | 1497 |
| 360 | 3.21, 0.15 | 0.68, 1.94 | 2.57, 1.06 | 8.1 13.3 7.2 | 1801 |
| 365 | 3.37, 0.16 | 0.85, 0.89 | 2.67, 0.49 | 8.7 4.5 6.2 | 964 |
| 370 | 3.47, 0.19 | 1.35, 0.54 | 2.96, 0.29 | 9.1 1.8 7.1 | 564 |
| 375 | 3.54, 0.16 | 1.77, 0.44 | 3.20, 0.21 | 9.4 2.6 8.0 | 414 |
| 380 | 3.67, 0.13 | 2.15, 0.47 | 3.40, 0.19 | 9.9 4.1 8.8 | 389 |
| 385 | 3.78, 0.14 | 2.44, 0.71 | 3.56, 0.23 | 10.3 5.8 9.5 | 517 |
| 390 | 3.82, 0.16 | 2.25, 0.91 | 3.61, 0.26 | 10.5 5.7 9.7 | 665 |
| 395 | 3.88, 0.11 | 2.32, 0.61 | 3.71, 0.19 | 10.7 5.0 10.1 | 455 |
| 400 | 3.97, 0.08 | 2.65, 0.59 | 3.86, 0.16 | 11.0 6.3 10.6 | 406 |
| 405 | 4.05, 0.08 | 2.84, 0.79 | 4.02, 0.18 | 11.3 7.4 11.2 | 502 |
| 410 | 4.13, 0.07 | 3.01, 0.90 | 4.18, 0.25 | 11.6 8.3 11.8 | 578 |
| 415 | 4.19, 0.07 | 3.10, 1.31 | 4.27, 0.41 | 11.8 9.7 12.2 | 838 |
| 420 | 4.24, 0.07 | 3.06, 1.67 | 4.32, 0.59 | 12.0 10.7 12.5 | 1089 |
| 425 | 4.29, 0.05 | 2.26, 2.45 | 4.04, 0.90 | 12.2 12.9 11.9 | 1723 |
| 430 | 4.35, 0.05 | 1.20, 1.50 | 3.68, 0.56 | 12.4 7.8 10.2 | 1362 |
| 435 | 4.40, 0.04 | 1.44, 0.70 | 3.79, 0.27 | 12.6 2.7 10.4 | 662 |
| 440 | 4.45, 0.04 | 1.77, 0.39 | 3.93, 0.16 | 12.7 2.5 10.9 | 360 |
| 445 | 4.50, 0.04 | 2.01, 0.26 | 4.04, 0.11 | 12.9 3.2 11.3 | 234 |
| 450 | 4.54, 0.03 | 2.20, 0.18 | 4.14, 0.08 | 13.1 3.9 11.6 | 170 |
| 455 | 4.58, 0.03 | 2.35, 0.14 | 4.22, 0.07 | 13.2 4.5 11.9 | 134 |
| 460 | 4.62, 0.03 | 2.47, 0.12 | 4.28, 0.06 | 13.3 5.0 12.1 | 111 |
| 465 | 4.66, 0.03 | 2.57, 0.10 | 4.34, 0.05 | 13.4 5.4 12.4 | 94.6 |
| 470 | 4.69, 0.03 | 2.66, 0.08 | 4.40, 0.05 | 13.6 5.7 12.5 | 83.0 |
| 475 | 4.73, 0.02 | 2.73, 0.07 | 4.45, 0.04 | 13.7 6.1 12.7 | 74.1 |
| 480 | 4.76, 0.02 | 2.80, 0.06 | 4.49, 0.04 | 13.8 6.4 12.9 | 67.1 |
| 485 | 4.79, 0.02 | 2.86, 0.06 | 4.53, 0.03 | 13.9 6.6 13.0 | 61.4 |
| 490 | 4.82, 0.02 | 2.92, 0.05 | 4.57, 0.03 | 14.0 6.9 13.2 | 56.7 |
| 495 | 4.84, 0.02 | 2.97, 0.05 | 4.61, 0.03 | 14.1 7.1 13.3 | 52.7 |
| 500 | 4.87, 0.02 | 3.02, 0.04 | 4.65, 0.03 | 14.2 7.3 13.4 | 49.3 |

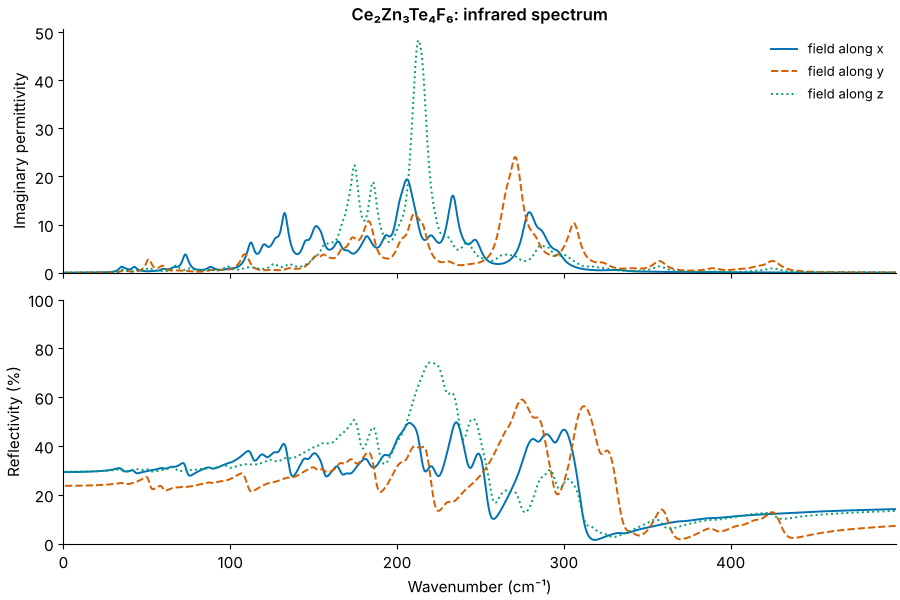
The imaginary permittivity (top) and the reflectivity at normal incidence (bottom) of polymorph S1 of Ce2Zn3Te4F6, for light polarised along each Cartesian axis. Each line has an assumed width of 3 cm⁻¹ plus 2% of its frequency.

Without damping, the widest bands of negative permittivity are 297–311 cm⁻¹ along x; 306–321 cm⁻¹ along y; 232–238 cm⁻¹ along z. Each ends at any break, even a weak mode's, so it can be much narrower than the band in the polariton calculation.

## Error bars

The whole strength is 4072 ± 9 km/mol per formula unit. Worked out again, it changes by 0.3 with every frequency raised by 0.38%, as the tests moved the first frozen mode, with its noise added in quadrature; by 8.5 with the field's response from the other k-mesh. In quadrature those give 8.5.

The error bars are numerical, and rounded up. They leave out the functional's own error, which is usually the larger, and all effects of temperature.

## Limits

Widths are assumed. Overtones, combinations, free carriers and the shifts that a powder's grains cause are left out.

## Warnings and later runs

These are from the report's output for this calculation, and apply here too.

warning: in 1 of 360 displaced cells the energy misses what the forces imply, by 1.8 meV, probably in another electronic state; so these modes are unreliable, and a soft or imaginary one isn't proof of an instability
